# Thermal expansion and heat capacity: Na4Li4In5Cu5P6, polymorph S4

The nominal charges in Na4Li4In5Cu5P6 are Na +1, Li +1, In +1, Cu +1 and P -3.

The phonons here are calculated in the learned interatomic potential that was used for the structure search.

A harmonic crystal doesn't expand. A real one does because its frequencies change with strain, so that straining it can lower the phonons' free energy at the cost of some elastic energy. Two routes are taken. The first expands to first order about the static structure, which gives every direction. The second finds the least of the free energy over several volumes, which also gives the bulk modulus against temperature, but it keeps the static shape of the cell at each volume. Neither includes the change of frequency that the phonons' own amplitudes bring.

## Polymorph S4

The structure (P1, 48 atoms) was taken from DFT and relaxed again in the learned potential, since phonons need a structure at rest in the forces that are used. Its volume went from 18.362 to 18.369 Å³ per atom, a change of 0.0%, and the furthest that an atom moved within the cell was 0.147 Å. The conventional cell is then a = 4.064, b = 14.360 and c = 15.111 Å, with α = 90.0°, β = 90.0° and γ = 90.5°.

The force constants come from moving each of the 48 atoms of the primitive cell by ±0.02 Å along three axes, in a supercell of 2544 atoms whose shortest repeat is 36.4 Å. On a mesh of 16×4×4 wave vectors, which avoids Γ, the frequencies reach 13.85 THz and average 5.70 THz. The lowest is 0.32 THz, so none is imaginary.

The mesh's modes are spread as follows, per atom of the crystal. Each mode is divided among the elements by their shares of its kinetic energy.

| Frequency (THz) | All | Li | Na | P | Cu | In |
| --- | --- | --- | --- | --- | --- | --- |
| 0.00 to 0.46 | 0.0013 | 0.0000 | 0.0001 | 0.0002 | 0.0003 | 0.0006 |
| 0.46 to 0.92 | 0.0192 | 0.0002 | 0.0006 | 0.0013 | 0.0027 | 0.0145 |
| 0.92 to 1.39 | 0.0757 | 0.0006 | 0.0018 | 0.0036 | 0.0194 | 0.0502 |
| 1.39 to 1.85 | 0.1056 | 0.0013 | 0.0037 | 0.0073 | 0.0306 | 0.0626 |
| 1.85 to 2.31 | 0.1743 | 0.0021 | 0.0078 | 0.0139 | 0.0597 | 0.0907 |
| 2.31 to 2.77 | 0.2290 | 0.0026 | 0.0147 | 0.0200 | 0.0746 | 0.1171 |
| 2.77 to 3.23 | 0.1720 | 0.0025 | 0.0126 | 0.0144 | 0.0707 | 0.0719 |
| 3.23 to 3.69 | 0.1836 | 0.0030 | 0.0485 | 0.0164 | 0.0698 | 0.0458 |
| 3.69 to 4.16 | 0.1937 | 0.0030 | 0.0670 | 0.0192 | 0.0683 | 0.0362 |
| 4.16 to 4.62 | 0.1693 | 0.0035 | 0.0614 | 0.0233 | 0.0569 | 0.0241 |
| 4.62 to 5.08 | 0.1810 | 0.0057 | 0.0715 | 0.0262 | 0.0503 | 0.0272 |
| 5.08 to 5.54 | 0.1764 | 0.0087 | 0.0772 | 0.0276 | 0.0362 | 0.0267 |
| 5.54 to 6.00 | 0.1359 | 0.0112 | 0.0738 | 0.0223 | 0.0174 | 0.0112 |
| 6.00 to 6.46 | 0.0905 | 0.0309 | 0.0258 | 0.0188 | 0.0089 | 0.0061 |
| 6.46 to 6.93 | 0.0811 | 0.0206 | 0.0156 | 0.0366 | 0.0037 | 0.0046 |
| 6.93 to 7.39 | 0.0848 | 0.0376 | 0.0044 | 0.0338 | 0.0058 | 0.0033 |
| 7.39 to 7.85 | 0.1224 | 0.0267 | 0.0033 | 0.0733 | 0.0096 | 0.0094 |
| 7.85 to 8.31 | 0.0874 | 0.0214 | 0.0025 | 0.0527 | 0.0057 | 0.0051 |
| 8.31 to 8.77 | 0.1156 | 0.0253 | 0.0017 | 0.0767 | 0.0066 | 0.0052 |
| 8.77 to 9.23 | 0.1266 | 0.0299 | 0.0015 | 0.0825 | 0.0070 | 0.0057 |
| 9.23 to 9.70 | 0.0747 | 0.0232 | 0.0007 | 0.0453 | 0.0032 | 0.0022 |
| 9.70 to 10.16 | 0.1141 | 0.0463 | 0.0019 | 0.0581 | 0.0057 | 0.0021 |
| 10.16 to 10.62 | 0.0358 | 0.0208 | 0.0002 | 0.0125 | 0.0019 | 0.0004 |
| 10.62 to 11.08 | 0.0625 | 0.0262 | 0.0005 | 0.0300 | 0.0055 | 0.0003 |
| 11.08 to 11.54 | 0.0625 | 0.0375 | 0.0006 | 0.0206 | 0.0025 | 0.0012 |
| 11.54 to 12.00 | 0.0391 | 0.0346 | 0.0002 | 0.0037 | 0.0005 | 0.0001 |
| 12.00 to 12.47 | 0.0234 | 0.0191 | 0.0001 | 0.0039 | 0.0002 | 0.0000 |
| 12.47 to 12.93 | 0.0208 | 0.0179 | 0.0001 | 0.0024 | 0.0004 | 0.0000 |
| 12.93 to 13.39 | 0.0208 | 0.0191 | 0.0000 | 0.0011 | 0.0006 | 0.0000 |
| 13.39 to 13.85 | 0.0208 | 0.0184 | 0.0001 | 0.0022 | 0.0000 | 0.0001 |

### Heat capacity and entropy

With x = hν/kT, a mode adds k·x²eˣ/(eˣ − 1)² to the heat capacity, k[x/(eˣ − 1) − ln(1 − e⁻ˣ)] to the entropy, and hν/2 + kT ln(1 − e⁻ˣ) to the free energy. These are averaged over the mesh, and given per atom. The mean square frequency is 42.04 THz², which corresponds to a Debye temperature of (h/k)·√(5⟨ν²⟩/3) = 402 K.

| T (K) | Free energy (meV) | Energy (meV) | Entropy (k) | Cv (k) | Cv (J/(g K)) |
| --- | --- | --- | --- | --- | --- |
| 0 | 35.38 | 35.38 | 0.0000 | 0.0000 | 0.0000 |
| 30 | 35.27 | 35.66 | 0.1531 | 0.3653 | 0.0609 |
| 40 | 35.08 | 36.08 | 0.2907 | 0.6039 | 0.1006 |
| 50 | 34.76 | 36.70 | 0.4509 | 0.8381 | 0.1397 |
| 75 | 33.32 | 39.08 | 0.8913 | 1.3487 | 0.2248 |
| 100 | 30.92 | 42.43 | 1.3356 | 1.7402 | 0.2900 |
| 125 | 27.58 | 46.51 | 1.7567 | 2.0295 | 0.3382 |
| 150 | 23.37 | 51.12 | 2.1464 | 2.2407 | 0.3734 |
| 200 | 12.61 | 61.41 | 2.8318 | 2.5105 | 0.4184 |
| 250 | −0.88 | 72.59 | 3.4099 | 2.6637 | 0.4439 |
| 300 | −16.66 | 84.28 | 3.9045 | 2.7567 | 0.4594 |
| 350 | −34.43 | 96.29 | 4.3342 | 2.8166 | 0.4694 |
| 400 | −53.94 | 108.52 | 4.7131 | 2.8572 | 0.4762 |
| 450 | −74.99 | 120.90 | 5.0514 | 2.8858 | 0.4809 |
| 500 | −97.42 | 133.38 | 5.3566 | 2.9067 | 0.4844 |
| 600 | −145.94 | 158.56 | 5.8892 | 2.9345 | 0.4890 |
| 700 | −198.69 | 183.93 | 6.3430 | 2.9515 | 0.4919 |
| 800 | −255.09 | 209.41 | 6.7379 | 2.9627 | 0.4937 |
| 900 | −314.69 | 234.98 | 7.0873 | 2.9705 | 0.4950 |
| 1000 | −377.13 | 260.60 | 7.4006 | 2.9760 | 0.4960 |

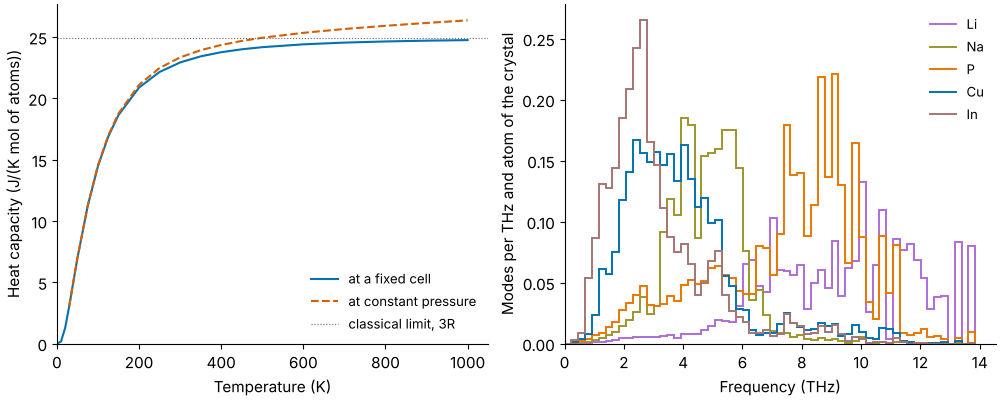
The lattice's heat capacity in S4 (left), and the density of the phonons from which it comes, divided among the elements by their shares of each mode's kinetic energy (right).

### Stiffness

The cell was strained by ±0.6% in each of the six Voigt directions, with shears as engineering strains, and its atoms were relaxed each time. x, y and z are the Cartesian axes in which the conventional cell's unit vectors are a = (1.000, 0.001, 0.000), b = (−0.010, 1.000, 0.001), c = (−0.001, −0.001, 1.000). Stresses are in GPa, and positive in tension.

| Strain | xx | yy | zz | yz | xz | xy | Energy (meV/atom) | Largest shift (Å) |
| --- | --- | --- | --- | --- | --- | --- | --- | --- |
| +xx | 0.679 | 0.149 | 0.145 | −0.005 | 0.001 | 0.013 | 0.236 | 0.020 |
| −xx | −0.696 | −0.152 | −0.155 | 0.008 | −0.001 | −0.018 | 0.239 | 0.024 |
| +yy | 0.147 | 0.461 | 0.194 | 0.013 | −0.001 | 0.015 | 0.161 | 0.030 |
| −yy | −0.152 | −0.474 | −0.204 | −0.012 | 0.002 | −0.016 | 0.164 | 0.034 |
| +zz | 0.146 | 0.195 | 0.486 | −0.025 | 0.000 | −0.002 | 0.168 | 0.031 |
| −zz | −0.152 | −0.202 | −0.505 | 0.026 | 0.000 | 0.001 | 0.173 | 0.031 |
| +yz | −0.007 | 0.011 | −0.027 | 0.204 | 0.003 | 0.004 | 0.072 | 0.012 |
| −yz | 0.006 | −0.014 | 0.023 | −0.204 | −0.002 | −0.004 | 0.071 | 0.012 |
| +xz | −0.002 | −0.003 | −0.001 | 0.003 | 0.166 | 0.014 | 0.058 | 0.013 |
| −xz | −0.003 | 0.001 | −0.001 | −0.002 | −0.164 | −0.014 | 0.058 | 0.014 |
| +xy | 0.016 | 0.015 | −0.004 | 0.004 | 0.015 | 0.181 | 0.064 | 0.014 |
| −xy | −0.016 | −0.016 | 0.001 | −0.004 | −0.014 | −0.183 | 0.063 | 0.014 |

Each column of the stiffness is the difference between two such stresses over 0.012. So C₁₁ = (0.679 − (−0.696))/0.012 = 114.6 GPa. Making the matrix symmetric and giving it the relaxed structure's symmetry changes no entry by more than 0.1 GPa.

| C (GPa) | xx | yy | zz | yz | xz | xy |
| --- | --- | --- | --- | --- | --- | --- |
| xx | 114.6 | 25.0 | 24.9 | −1.1 | 0.1 | 2.6 |
| yy | 25.0 | 78.0 | 33.1 | 2.1 | −0.3 | 2.5 |
| zz | 24.9 | 33.1 | 82.6 | −4.2 | 0.0 | −0.3 |
| yz | −1.1 | 2.1 | −4.2 | 34.0 | 0.4 | 0.7 |
| xz | 0.1 | −0.3 | 0.0 | 0.4 | 27.5 | 2.4 |
| xy | 2.6 | 2.5 | −0.3 | 0.7 | 2.4 | 30.4 |

Its least eigenvalue is 26.0 GPa, so it resists every strain. Its inverse is the compliance S, and one over the sum of S's upper left nine entries is the static bulk modulus under even pressure, 48.3 GPa.

### Grüneisen parameters

The force constants were calculated again in each of the twelve strained cells. A mode with eigenvector e and angular frequency ω then has γᵢ = −⟨e|∂D/∂εᵢ|e⟩/(2ω²) = −∂ln ω/∂εᵢ, where D is the dynamical matrix, and its volume parameter is the mean of γ along x, y and z. The optical modes at Γ are these. Modes within 0.005 THz share their mean. No separate long-range electric term is added to the phonons, so the splitting of longitudinal from transverse optical modes is missing at Γ and rough near it.

| Mode | THz | Mostly | γ xx | γ yy | γ zz | γ volume |
| --- | --- | --- | --- | --- | --- | --- |
| 4 | 0.97 | In 85% | −0.85 | −3.05 | −1.16 | −1.69 |
| 5 | 1.18 | In 74% | −0.29 | −0.97 | 1.12 | −0.05 |
| 6 | 1.39 | In 52% | 0.66 | 0.38 | 0.67 | 0.57 |
| 7 | 1.44 | In 59% | 1.99 | 0.05 | 1.39 | 1.14 |
| 8 | 1.50 | In 45% | 1.09 | −0.30 | 1.50 | 0.76 |
| 9 | 1.52 | Cu 45% | −0.09 | −0.07 | 1.70 | 0.51 |
| 10 | 1.57 | Cu 43% | 0.69 | 0.22 | 1.54 | 0.82 |
| 11 | 1.64 | In 54% | 0.69 | 1.14 | 1.50 | 1.11 |
| 12 | 1.68 | In 43% | 0.16 | 0.25 | 2.25 | 0.89 |
| 13 | 1.71 | In 67% | 1.05 | 0.18 | 1.09 | 0.78 |
| 14 | 1.75 | In 66% | 1.34 | 0.52 | 1.05 | 0.97 |
| 15 | 1.78 | In 52% | 1.87 | 0.72 | 1.09 | 1.23 |
| 16 | 1.85 | In 49% | −0.44 | 0.57 | 1.51 | 0.55 |
| 17 | 1.90 | In 52% | −0.04 | 0.36 | 1.31 | 0.54 |
| 18 | 2.00 | Cu 43% | 1.80 | 0.79 | 0.74 | 1.11 |
| 19 | 2.06 | In 70% | 0.42 | 0.56 | 1.27 | 0.75 |
| 20 | 2.08 | Cu 50% | 1.11 | 0.32 | 0.98 | 0.80 |
| 21 | 2.09 | In 67% | 1.36 | 0.59 | 0.95 | 0.96 |
| 22 | 2.19 | Cu 43% | 1.01 | 0.50 | 1.02 | 0.85 |
| 23 | 2.22 | In 47% | 0.82 | 0.29 | 0.85 | 0.65 |
| 24 | 2.30 | In 46% | 0.67 | 0.55 | 1.03 | 0.75 |
| 25 | 2.34 | In 52% | 1.18 | 0.28 | 0.26 | 0.57 |
| 26 | 2.38 | Cu 51% | 1.09 | 0.32 | 0.00 | 0.47 |
| 27 | 2.49 | In 42% | 1.12 | 1.57 | 0.95 | 1.21 |
| 28 | 2.54 | Cu 59% | 0.48 | 0.85 | 0.98 | 0.77 |
| 29 | 2.59 | Cu 42% | 1.25 | 0.82 | 1.18 | 1.08 |
| 30 | 2.62 | In 47% | 1.09 | 0.91 | 1.35 | 1.12 |
| 31 | 2.64 | In 46% | 1.80 | 1.09 | 1.63 | 1.50 |
| 32 | 2.67 | In 42% | 1.93 | 1.11 | 0.79 | 1.27 |
| 33 | 2.68 | In 47% | 2.03 | 1.31 | 1.46 | 1.60 |
| 34 | 2.74 | In 45% | 0.66 | 1.50 | 1.40 | 1.19 |
| 35 | 2.86 | Cu 50% | 1.57 | 1.46 | 2.30 | 1.78 |
| 36 | 2.95 | Cu 64% | 2.84 | 0.36 | 0.83 | 1.35 |
| 37 | 3.01 | Cu 59% | 2.02 | 0.69 | 1.63 | 1.45 |
| 38 | 3.06 | In 79% | 1.30 | 2.28 | 0.91 | 1.50 |
| 39 | 3.10 | Cu 42% | 0.70 | 1.22 | 1.46 | 1.13 |
| 40 | 3.14 | In 47% | 0.51 | 0.87 | 1.26 | 0.88 |
| 41 | 3.19 | Cu 48% | 0.70 | 0.55 | 2.40 | 1.22 |
| 42 | 3.30 | In 43% | 0.43 | 0.43 | 2.58 | 1.14 |
| 43 | 3.37 | Na 48% | 1.89 | 1.29 | 1.36 | 1.52 |
| 44 | 3.39 | Cu 34% | 1.72 | 1.41 | 1.40 | 1.51 |
| 45 | 3.44 | In 40% | 1.01 | 2.28 | 1.16 | 1.49 |
| 46 | 3.47 | Na 47% | 2.56 | 1.51 | 0.96 | 1.68 |
| 47 | 3.52 | Cu 41% | 1.38 | 1.58 | 1.30 | 1.42 |
| 48 | 3.56 | Na 36% | 1.01 | 1.14 | 2.18 | 1.44 |
| 49 | 3.67 | Cu 49% | 1.07 | 2.02 | 0.97 | 1.36 |
| 50 | 3.69 | Cu 63% | 0.98 | 1.19 | 1.27 | 1.15 |
| 51 | 3.74 | Cu 39% | 1.54 | 0.76 | 1.11 | 1.14 |
| 52 | 3.79 | Cu 40% | 1.01 | 0.73 | 1.36 | 1.03 |
| 53 | 3.85 | Na 80% | 2.77 | 2.03 | 1.64 | 2.15 |
| 54 | 3.92 | Cu 32% | 1.36 | 2.13 | 1.34 | 1.61 |
| 55 | 3.95 | Na 64% | 0.84 | 1.49 | 2.05 | 1.46 |
| 56 | 4.05 | Na 38% | 1.31 | 1.88 | 1.62 | 1.60 |
| 57 | 4.08 | Na 45% | 1.88 | 1.78 | 2.07 | 1.91 |
| 58 | 4.09 | Na 37% | 1.79 | 1.45 | 1.49 | 1.58 |
| 59 | 4.11 | Na 36% | 1.91 | 2.10 | 1.41 | 1.81 |
| 60 | 4.28 | Na 54% | 1.70 | 1.52 | 1.80 | 1.67 |
| 61 | 4.28 | Na 76% | 1.70 | 1.52 | 1.80 | 1.67 |
| 62 | 4.31 | Na 73% | 2.02 | 1.66 | 2.08 | 1.92 |
| 63 | 4.42 | Na 41% | 0.80 | 1.25 | 0.68 | 0.91 |
| 64 | 4.51 | Cu 45% | 1.32 | 1.46 | 1.55 | 1.44 |
| 65 | 4.64 | Na 65% | 1.97 | 1.47 | 1.23 | 1.56 |
| 66 | 4.64 | Cu 43% | 1.16 | 1.44 | 1.91 | 1.51 |
| 67 | 4.71 | Na 69% | 2.16 | 1.19 | 1.84 | 1.73 |
| 68 | 4.73 | Na 45% | 2.03 | 1.08 | 1.63 | 1.58 |
| 69 | 4.82 | Na 32% | 0.92 | 1.44 | 1.30 | 1.22 |
| 70 | 4.86 | Cu 44% | 1.54 | 1.25 | 1.47 | 1.42 |
| 71 | 4.90 | Cu 48% | 1.74 | 1.35 | 1.13 | 1.41 |
| 72 | 4.96 | Na 42% | 1.13 | 1.44 | 1.70 | 1.42 |
| 73 | 5.00 | Na 39% | 1.15 | 1.51 | 1.17 | 1.27 |
| 74 | 5.03 | Na 53% | 1.16 | 0.43 | 2.06 | 1.22 |
| 75 | 5.09 | Cu 35% | 1.39 | 1.47 | 1.26 | 1.38 |
| 76 | 5.12 | Na 37% | 1.47 | 1.02 | 1.35 | 1.28 |
| 77 | 5.23 | Na 36% | 1.30 | 1.45 | 1.74 | 1.50 |
| 78 | 5.30 | Na 40% | 1.28 | 1.53 | 1.27 | 1.36 |
| 79 | 5.34 | Na 67% | 1.27 | 1.31 | 1.83 | 1.47 |
| 80 | 5.44 | Na 31% | 1.50 | 1.06 | 1.20 | 1.25 |
| 81 | 5.56 | Na 58% | 1.35 | 1.59 | 1.78 | 1.58 |
| 82 | 5.63 | Na 49% | 1.53 | 1.50 | 1.92 | 1.65 |
| 83 | 5.67 | Na 43% | 1.13 | 1.75 | 1.63 | 1.50 |
| 84 | 5.71 | Na 50% | 1.19 | 1.48 | 1.67 | 1.44 |
| 85 | 5.79 | Na 38% | 1.19 | 1.22 | 1.17 | 1.19 |
| 86 | 5.93 | Na 65% | 1.56 | 0.84 | 0.88 | 1.10 |
| 87 | 5.97 | Na 42% | 1.00 | 1.54 | 1.51 | 1.35 |
| 88 | 6.12 | Na 56% | 1.54 | 1.69 | 1.91 | 1.71 |
| 89 | 6.18 | Na 61% | 1.19 | 0.89 | 1.97 | 1.35 |
| 90 | 6.42 | Li 65% | 1.37 | 1.71 | 1.05 | 1.38 |
| 91 | 6.48 | Li 54% | 1.50 | 0.63 | −0.11 | 0.67 |
| 92 | 6.56 | Li 69% | 2.40 | −0.04 | −0.73 | 0.54 |
| 93 | 6.61 | P 37% | 1.08 | 1.22 | 1.21 | 1.17 |
| 94 | 6.69 | P 56% | 0.17 | 1.24 | 1.53 | 0.98 |
| 95 | 6.81 | P 48% | 0.68 | 1.39 | 1.80 | 1.29 |
| 96 | 6.91 | P 59% | 0.65 | 1.27 | 1.66 | 1.19 |
| 97 | 7.19 | Li 45% | 1.24 | 1.98 | 2.24 | 1.82 |
| 98 | 7.25 | P 57% | 1.61 | 1.37 | 1.51 | 1.50 |
| 99 | 7.29 | P 55% | 1.93 | 0.76 | 1.48 | 1.39 |
| 100 | 7.33 | Li 50% | 1.01 | 1.57 | 0.95 | 1.18 |
| 101 | 7.37 | Li 45% | 1.32 | 1.46 | 1.64 | 1.47 |
| 102 | 7.46 | P 36% | 3.02 | −0.07 | 0.66 | 1.20 |
| 103 | 7.52 | P 52% | 1.44 | 1.40 | 1.01 | 1.28 |
| 104 | 7.64 | P 65% | 0.99 | 1.12 | 1.55 | 1.22 |
| 105 | 7.71 | Li 58% | 2.87 | 1.69 | 0.67 | 1.74 |
| 106 | 7.75 | P 46% | 0.48 | 1.28 | 1.71 | 1.16 |
| 107 | 7.84 | P 72% | 0.57 | 1.39 | 1.38 | 1.11 |
| 108 | 7.91 | P 75% | 2.77 | 1.18 | 1.14 | 1.70 |
| 109 | 8.04 | P 76% | 2.40 | 1.20 | 1.17 | 1.59 |
| 110 | 8.12 | P 63% | 2.26 | 1.04 | 0.91 | 1.40 |
| 111 | 8.20 | P 77% | 2.36 | 1.63 | 0.89 | 1.63 |
| 112 | 8.33 | P 74% | 1.62 | 1.29 | 1.12 | 1.34 |
| 113 | 8.42 | P 68% | 1.83 | 1.34 | 1.02 | 1.40 |
| 114 | 8.43 | P 51% | 1.02 | 1.39 | 0.71 | 1.04 |
| 115 | 8.46 | P 59% | 1.42 | 1.46 | 0.91 | 1.26 |
| 116 | 8.56 | P 60% | 1.83 | 1.22 | 1.34 | 1.46 |
| 117 | 8.60 | P 83% | 2.02 | 1.36 | 1.14 | 1.51 |
| 118 | 8.75 | P 55% | 2.14 | 0.93 | 1.31 | 1.46 |
| 119 | 8.90 | P 73% | 1.28 | 1.11 | 1.28 | 1.22 |
| 120 | 9.11 | Li 73% | 2.77 | 0.24 | 1.35 | 1.45 |
| 121 | 9.12 | P 49% | 1.86 | 0.73 | 0.77 | 1.12 |
| 122 | 9.13 | P 71% | 1.35 | 1.17 | 1.09 | 1.20 |
| 123 | 9.21 | P 67% | 1.66 | 0.95 | 0.89 | 1.17 |
| 124 | 9.29 | P 69% | 1.08 | 1.11 | 1.21 | 1.13 |
| 125 | 9.64 | P 68% | 0.66 | 0.42 | 1.62 | 0.90 |
| 126 | 9.71 | P 67% | 1.38 | 1.16 | 1.52 | 1.35 |
| 127 | 9.76 | P 52% | 3.55 | 1.05 | 1.01 | 1.87 |
| 128 | 9.81 | Li 69% | 1.75 | 1.57 | 0.96 | 1.43 |
| 129 | 9.92 | P 65% | 0.25 | 0.99 | 1.12 | 0.78 |
| 130 | 10.03 | Li 77% | 0.95 | 0.55 | 1.07 | 0.86 |
| 131 | 10.10 | P 48% | 1.13 | 1.26 | 1.38 | 1.26 |
| 132 | 10.44 | P 48% | 3.09 | 0.91 | 0.76 | 1.59 |
| 133 | 10.66 | Li 84% | 0.49 | 0.11 | 0.35 | 0.31 |
| 134 | 10.80 | Li 55% | 0.46 | 1.03 | 2.45 | 1.31 |
| 135 | 10.84 | P 64% | 0.78 | −0.17 | 1.38 | 0.66 |
| 136 | 11.18 | P 78% | 0.86 | 1.99 | 1.03 | 1.29 |
| 137 | 11.27 | Li 90% | 0.94 | 2.54 | 0.66 | 1.38 |
| 138 | 11.44 | Li 85% | 0.61 | 1.39 | 0.84 | 0.94 |
| 139 | 11.74 | Li 91% | 1.31 | 1.69 | 2.16 | 1.72 |
| 140 | 12.02 | Li 88% | 1.82 | 1.43 | 1.24 | 1.50 |
| 141 | 12.38 | Li 88% | 2.78 | 0.35 | 1.13 | 1.42 |
| 142 | 12.55 | Li 78% | 1.15 | 1.98 | 1.29 | 1.47 |
| 143 | 13.22 | Li 93% | 0.37 | 2.72 | 0.89 | 1.33 |
| 144 | 13.80 | Li 88% | 1.66 | 0.94 | 0.88 | 1.16 |

Over the whole mesh, with the branches numbered by frequency at each wave vector:

| Branch | Range (THz) | Mean γ | Its standard deviation | Heat capacity at 300 K (k) | Mostly |
| --- | --- | --- | --- | --- | --- |
| 1 | 0.32 to 1.00 | −2.01 | 1.41 | 0.998 | In 85% |
| 2 | 0.40 to 1.19 | −0.71 | 1.09 | 0.998 | In 60% |
| 3 | 0.60 to 1.30 | −0.84 | 0.91 | 0.997 | In 59% |
| 4 | 0.99 to 1.41 | 0.15 | 0.66 | 0.997 | In 78% |
| 5 | 1.08 to 1.50 | 0.60 | 0.41 | 0.996 | In 73% |
| 6 | 1.19 to 1.68 | 0.63 | 0.34 | 0.995 | In 63% |
| 7 | 1.27 to 1.74 | 0.81 | 0.30 | 0.995 | In 56% |
| 8 | 1.38 to 1.99 | 0.63 | 0.18 | 0.994 | In 55% |
| 9 | 1.43 to 2.07 | 0.71 | 0.16 | 0.993 | In 56% |
| 10 | 1.51 to 2.13 | 0.86 | 0.23 | 0.993 | In 54% |
| 11 | 1.58 to 2.19 | 0.83 | 0.20 | 0.992 | In 49% |
| 12 | 1.64 to 2.23 | 0.88 | 0.17 | 0.992 | In 53% |
| 13 | 1.70 to 2.32 | 0.84 | 0.18 | 0.991 | In 53% |
| 14 | 1.77 to 2.36 | 0.82 | 0.19 | 0.991 | In 52% |
| 15 | 1.82 to 2.40 | 0.80 | 0.21 | 0.990 | In 50% |
| 16 | 1.85 to 2.43 | 0.76 | 0.23 | 0.990 | In 50% |
| 17 | 1.91 to 2.46 | 0.73 | 0.26 | 0.989 | In 49% |
| 18 | 1.97 to 2.50 | 0.72 | 0.19 | 0.989 | In 52% |
| 19 | 2.01 to 2.54 | 0.76 | 0.18 | 0.989 | In 53% |
| 20 | 2.04 to 2.56 | 0.78 | 0.16 | 0.988 | In 54% |
| 21 | 2.09 to 2.62 | 0.82 | 0.18 | 0.988 | In 52% |
| 22 | 2.14 to 2.65 | 0.87 | 0.19 | 0.987 | In 54% |
| 23 | 2.19 to 2.67 | 0.84 | 0.17 | 0.987 | In 53% |
| 24 | 2.25 to 2.70 | 0.82 | 0.17 | 0.987 | In 52% |
| 25 | 2.31 to 2.72 | 0.83 | 0.16 | 0.986 | In 52% |
| 26 | 2.35 to 2.76 | 0.87 | 0.15 | 0.986 | In 52% |
| 27 | 2.42 to 2.80 | 0.94 | 0.16 | 0.985 | In 52% |
| 28 | 2.49 to 2.83 | 0.92 | 0.14 | 0.985 | In 47% |
| 29 | 2.56 to 2.87 | 0.97 | 0.14 | 0.984 | In 48% |
| 30 | 2.60 to 2.90 | 1.07 | 0.13 | 0.984 | In 50% |
| 31 | 2.64 to 2.97 | 1.17 | 0.20 | 0.983 | In 45% |
| 32 | 2.67 to 3.02 | 1.37 | 0.23 | 0.982 | Cu 43% |
| 33 | 2.69 to 3.09 | 1.23 | 0.25 | 0.982 | Cu 44% |
| 34 | 2.74 to 3.12 | 1.22 | 0.25 | 0.981 | Cu 43% |
| 35 | 2.87 to 3.23 | 1.31 | 0.20 | 0.980 | In 43% |
| 36 | 2.93 to 3.31 | 1.26 | 0.17 | 0.979 | Cu 47% |
| 37 | 2.96 to 3.35 | 1.23 | 0.22 | 0.978 | Cu 43% |
| 38 | 3.03 to 3.40 | 1.39 | 0.11 | 0.978 | Cu 37% |
| 39 | 3.06 to 3.44 | 1.35 | 0.16 | 0.977 | Cu 40% |
| 40 | 3.11 to 3.47 | 1.33 | 0.23 | 0.976 | Cu 40% |
| 41 | 3.15 to 3.51 | 1.39 | 0.21 | 0.976 | Cu 38% |
| 42 | 3.21 to 3.58 | 1.46 | 0.29 | 0.975 | Cu 37% |
| 43 | 3.33 to 3.62 | 1.32 | 0.14 | 0.974 | Cu 42% |
| 44 | 3.38 to 3.68 | 1.38 | 0.20 | 0.973 | Cu 34% |
| 45 | 3.42 to 3.75 | 1.48 | 0.15 | 0.973 | Cu 36% |
| 46 | 3.47 to 3.82 | 1.46 | 0.18 | 0.972 | Cu 33% |
| 47 | 3.52 to 3.89 | 1.48 | 0.18 | 0.971 | Cu 39% |
| 48 | 3.56 to 3.98 | 1.48 | 0.14 | 0.970 | Cu 40% |
| 49 | 3.64 to 4.03 | 1.44 | 0.23 | 0.969 | Cu 41% |
| 50 | 3.68 to 4.05 | 1.48 | 0.17 | 0.968 | Cu 41% |
| 51 | 3.75 to 4.10 | 1.44 | 0.15 | 0.968 | Cu 37% |
| 52 | 3.79 to 4.14 | 1.41 | 0.16 | 0.967 | Na 36% |
| 53 | 3.83 to 4.17 | 1.42 | 0.24 | 0.966 | Cu 37% |
| 54 | 3.87 to 4.23 | 1.49 | 0.18 | 0.965 | Cu 36% |
| 55 | 3.93 to 4.26 | 1.49 | 0.20 | 0.965 | Na 38% |
| 56 | 4.00 to 4.30 | 1.43 | 0.19 | 0.964 | Na 37% |
| 57 | 4.04 to 4.36 | 1.49 | 0.29 | 0.963 | Na 45% |
| 58 | 4.09 to 4.39 | 1.50 | 0.32 | 0.962 | Na 43% |
| 59 | 4.14 to 4.41 | 1.40 | 0.16 | 0.962 | Na 37% |
| 60 | 4.23 to 4.47 | 1.45 | 0.23 | 0.961 | Na 46% |
| 61 | 4.27 to 4.54 | 1.51 | 0.24 | 0.960 | Na 41% |
| 62 | 4.32 to 4.59 | 1.40 | 0.15 | 0.959 | Cu 35% |
| 63 | 4.40 to 4.65 | 1.32 | 0.14 | 0.958 | Na 36% |
| 64 | 4.49 to 4.69 | 1.48 | 0.11 | 0.956 | Cu 45% |
| 65 | 4.59 to 4.77 | 1.50 | 0.12 | 0.955 | Cu 35% |
| 66 | 4.64 to 4.81 | 1.53 | 0.11 | 0.954 | Na 37% |
| 67 | 4.69 to 4.85 | 1.60 | 0.12 | 0.953 | Na 46% |
| 68 | 4.72 to 4.92 | 1.58 | 0.09 | 0.952 | Na 46% |
| 69 | 4.77 to 4.97 | 1.49 | 0.08 | 0.951 | Na 40% |
| 70 | 4.84 to 5.07 | 1.51 | 0.07 | 0.949 | Na 37% |
| 71 | 4.89 to 5.14 | 1.51 | 0.12 | 0.948 | Na 42% |
| 72 | 4.95 to 5.17 | 1.43 | 0.12 | 0.948 | Na 40% |
| 73 | 5.00 to 5.21 | 1.35 | 0.14 | 0.946 | Na 37% |
| 74 | 5.04 to 5.24 | 1.35 | 0.14 | 0.946 | Na 34% |
| 75 | 5.08 to 5.26 | 1.37 | 0.10 | 0.945 | Na 34% |
| 76 | 5.12 to 5.33 | 1.37 | 0.09 | 0.944 | Na 39% |
| 77 | 5.19 to 5.38 | 1.49 | 0.13 | 0.942 | Na 40% |
| 78 | 5.28 to 5.41 | 1.47 | 0.14 | 0.941 | Na 51% |
| 79 | 5.33 to 5.48 | 1.53 | 0.18 | 0.940 | Na 53% |
| 80 | 5.41 to 5.54 | 1.48 | 0.15 | 0.939 | Na 52% |
| 81 | 5.47 to 5.58 | 1.60 | 0.15 | 0.937 | Na 54% |
| 82 | 5.54 to 5.63 | 1.52 | 0.11 | 0.936 | Na 54% |
| 83 | 5.60 to 5.68 | 1.46 | 0.12 | 0.935 | Na 52% |
| 84 | 5.63 to 5.79 | 1.42 | 0.11 | 0.933 | Na 50% |
| 85 | 5.74 to 5.85 | 1.34 | 0.10 | 0.931 | Na 57% |
| 86 | 5.78 to 5.93 | 1.40 | 0.12 | 0.930 | Na 63% |
| 87 | 5.88 to 6.01 | 1.34 | 0.17 | 0.928 | Na 53% |
| 88 | 5.95 to 6.16 | 1.43 | 0.27 | 0.926 | Na 43% |
| 89 | 6.00 to 6.19 | 1.19 | 0.15 | 0.924 | Na 38% |
| 90 | 6.05 to 6.43 | 0.76 | 0.35 | 0.921 | Li 62% |
| 91 | 6.19 to 6.50 | 1.20 | 0.26 | 0.919 | Li 49% |
| 92 | 6.36 to 6.58 | 1.18 | 0.25 | 0.916 | P 37% |
| 93 | 6.46 to 6.65 | 1.01 | 0.25 | 0.913 | P 45% |
| 94 | 6.64 to 6.73 | 1.20 | 0.24 | 0.910 | P 50% |
| 95 | 6.73 to 6.86 | 1.06 | 0.26 | 0.907 | P 47% |
| 96 | 6.88 to 6.97 | 1.16 | 0.21 | 0.904 | P 43% |
| 97 | 6.97 to 7.20 | 1.40 | 0.28 | 0.900 | Li 51% |
| 98 | 7.01 to 7.27 | 1.74 | 0.28 | 0.898 | Li 58% |
| 99 | 7.16 to 7.32 | 1.45 | 0.11 | 0.895 | P 49% |
| 100 | 7.33 to 7.42 | 1.30 | 0.11 | 0.891 | P 62% |
| 101 | 7.38 to 7.57 | 1.16 | 0.14 | 0.888 | P 58% |
| 102 | 7.46 to 7.61 | 1.13 | 0.14 | 0.887 | P 60% |
| 103 | 7.51 to 7.71 | 1.11 | 0.28 | 0.885 | P 63% |
| 104 | 7.58 to 7.79 | 1.14 | 0.20 | 0.883 | P 66% |
| 105 | 7.70 to 7.90 | 1.15 | 0.14 | 0.880 | P 51% |
| 106 | 7.73 to 7.97 | 1.52 | 0.16 | 0.878 | P 57% |
| 107 | 7.83 to 8.01 | 1.44 | 0.14 | 0.876 | P 52% |
| 108 | 7.90 to 8.14 | 1.49 | 0.08 | 0.873 | P 62% |
| 109 | 8.03 to 8.50 | 1.49 | 0.08 | 0.868 | P 65% |
| 110 | 8.11 to 8.66 | 1.35 | 0.16 | 0.864 | P 63% |
| 111 | 8.18 to 8.68 | 1.36 | 0.16 | 0.862 | P 65% |
| 112 | 8.27 to 8.76 | 1.38 | 0.13 | 0.859 | P 74% |
| 113 | 8.41 to 8.77 | 1.26 | 0.18 | 0.856 | P 59% |
| 114 | 8.44 to 8.81 | 1.34 | 0.14 | 0.855 | P 62% |
| 115 | 8.46 to 8.88 | 1.31 | 0.15 | 0.852 | P 66% |
| 116 | 8.57 to 8.91 | 1.33 | 0.16 | 0.851 | P 69% |
| 117 | 8.61 to 9.04 | 1.28 | 0.13 | 0.847 | P 71% |
| 118 | 8.76 to 9.07 | 1.27 | 0.12 | 0.845 | P 64% |
| 119 | 8.91 to 9.15 | 1.25 | 0.21 | 0.842 | P 65% |
| 120 | 9.04 to 9.18 | 1.31 | 0.14 | 0.840 | P 71% |
| 121 | 9.08 to 9.34 | 1.20 | 0.11 | 0.837 | P 65% |
| 122 | 9.15 to 9.40 | 1.21 | 0.06 | 0.835 | P 73% |
| 123 | 9.19 to 9.45 | 1.23 | 0.04 | 0.833 | P 66% |
| 124 | 9.28 to 9.52 | 1.27 | 0.07 | 0.829 | Li 48% |
| 125 | 9.54 to 9.75 | 1.12 | 0.14 | 0.824 | P 54% |
| 126 | 9.69 to 9.84 | 1.32 | 0.15 | 0.819 | P 69% |
| 127 | 9.76 to 9.90 | 1.40 | 0.28 | 0.817 | P 67% |
| 128 | 9.80 to 10.01 | 1.30 | 0.38 | 0.815 | P 60% |
| 129 | 9.92 to 10.09 | 1.06 | 0.22 | 0.811 | Li 56% |
| 130 | 10.01 to 10.15 | 0.92 | 0.10 | 0.809 | Li 69% |
| 131 | 10.10 to 10.38 | 1.09 | 0.09 | 0.803 | P 50% |
| 132 | 10.46 to 10.60 | 0.65 | 0.47 | 0.793 | Li 71% |
| 133 | 10.63 to 10.73 | 1.21 | 0.48 | 0.789 | Li 62% |
| 134 | 10.66 to 10.81 | 1.47 | 0.09 | 0.786 | Li 56% |
| 135 | 10.81 to 10.90 | 0.65 | 0.04 | 0.782 | P 74% |
| 136 | 11.09 to 11.19 | 1.42 | 0.07 | 0.773 | P 53% |
| 137 | 11.15 to 11.29 | 1.48 | 0.11 | 0.771 | Li 56% |
| 138 | 11.41 to 11.48 | 1.00 | 0.04 | 0.762 | Li 85% |
| 139 | 11.58 to 11.74 | 1.49 | 0.14 | 0.756 | Li 90% |
| 140 | 11.91 to 12.02 | 1.47 | 0.02 | 0.744 | Li 87% |
| 141 | 12.08 to 12.46 | 1.53 | 0.05 | 0.734 | Li 81% |
| 142 | 12.47 to 12.76 | 1.45 | 0.01 | 0.719 | Li 86% |
| 143 | 13.17 to 13.24 | 1.36 | 0.02 | 0.699 | Li 92% |
| 144 | 13.74 to 13.85 | 1.16 | 0.01 | 0.676 | Li 88% |

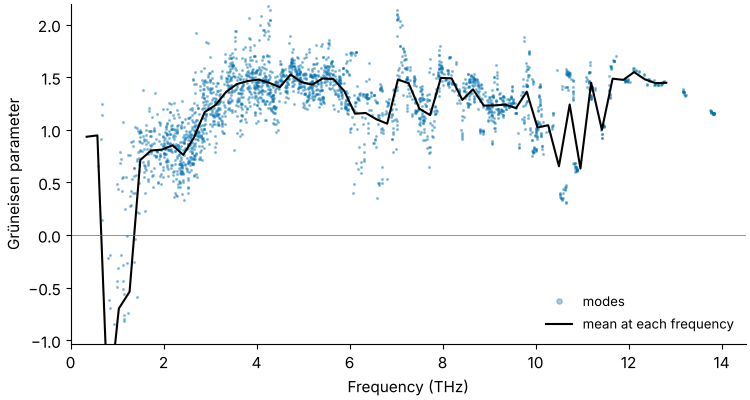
The volume Grüneisen parameters of 2,500 modes of S4 picked at random from the mesh, of which 23 lie outside the plot. A positive one softens as the crystal swells. Modes with a negative one hold 2.2% of the heat capacity at 300 K.

### Expansion to first order

Warming at a fixed cell builds up a thermal pressure, positive in compression, whose slope with temperature is Σ c·γᵢ/V over the modes, where c is a mode's heat capacity. Letting the cell yield turns that into α = S·Σ c·γ/V. At 300 K, Cv = 2.7567 k per atom and V = 18.369 Å³ per atom, so Cv/V = 2.0720 MPa/K.

| Direction | γ, weighted by heat capacity | Thermal pressure's slope (MPa/K) | α (10⁻⁶/K) |
| --- | --- | --- | --- |
| xx | 1.232 | 2.553 | 14.45 |
| yy | 1.053 | 2.182 | 14.34 |
| zz | 1.240 | 2.568 | 20.90 |
| yz | −0.068 | −0.140 | −2.11 |
| xz | 0.042 | 0.088 | 2.78 |
| xy | 0.120 | 0.248 | 5.76 |

The first three add up to a volume coefficient of 49.7×10⁻⁶/K, and the shears are engineering strains. The tensor's principal values are 11.2, 17.3, 21.2×10⁻⁶/K. Zero-point motion alone swells the static cell by 0.80% in volume. The heat capacity at constant pressure adds T·V·α·C·α, which is 0.0494 k per atom at 300 K.

| T (K) | γ = αBV/Cv | α along a (10⁻⁶/K) | along b | along c | α volume | Volume over the static one (%) | Cp (J/(K mol of atoms)) |
| --- | --- | --- | --- | --- | --- | --- | --- |
| 30 | 0.614 | 0.29 | −0.42 | 3.60 | 3.49 | 0.801 | 3.038 |
| 40 | 0.799 | 1.28 | 0.60 | 5.60 | 7.51 | 0.806 | 5.023 |
| 50 | 0.908 | 2.44 | 1.88 | 7.49 | 11.85 | 0.816 | 6.973 |
| 75 | 1.039 | 5.33 | 5.05 | 11.41 | 21.83 | 0.859 | 11.235 |
| 100 | 1.092 | 7.75 | 7.58 | 14.23 | 29.61 | 0.923 | 14.519 |
| 125 | 1.118 | 9.61 | 9.47 | 16.22 | 35.35 | 1.005 | 16.963 |
| 150 | 1.133 | 11.00 | 10.86 | 17.62 | 39.52 | 1.099 | 18.762 |
| 200 | 1.147 | 12.80 | 12.64 | 19.36 | 44.85 | 1.311 | 21.098 |
| 250 | 1.154 | 13.83 | 13.66 | 20.32 | 47.87 | 1.543 | 22.466 |
| 300 | 1.157 | 14.46 | 14.29 | 20.90 | 49.70 | 1.788 | 23.332 |
| 350 | 1.160 | 14.86 | 14.69 | 21.27 | 50.87 | 2.039 | 23.921 |
| 400 | 1.161 | 15.13 | 14.97 | 21.52 | 51.67 | 2.296 | 24.347 |
| 450 | 1.162 | 15.33 | 15.16 | 21.70 | 52.23 | 2.556 | 24.674 |
| 500 | 1.163 | 15.47 | 15.30 | 21.83 | 52.65 | 2.818 | 24.935 |
| 600 | 1.164 | 15.66 | 15.49 | 22.00 | 53.19 | 3.347 | 25.338 |
| 700 | 1.164 | 15.77 | 15.61 | 22.10 | 53.53 | 3.881 | 25.649 |
| 800 | 1.165 | 15.85 | 15.68 | 22.17 | 53.75 | 4.418 | 25.911 |
| 900 | 1.165 | 15.90 | 15.73 | 22.21 | 53.90 | 4.956 | 26.143 |
| 1000 | 1.165 | 15.94 | 15.77 | 22.25 | 54.01 | 5.495 | 26.356 |

Under 30 K the mesh is too coarse for the few modes that count.

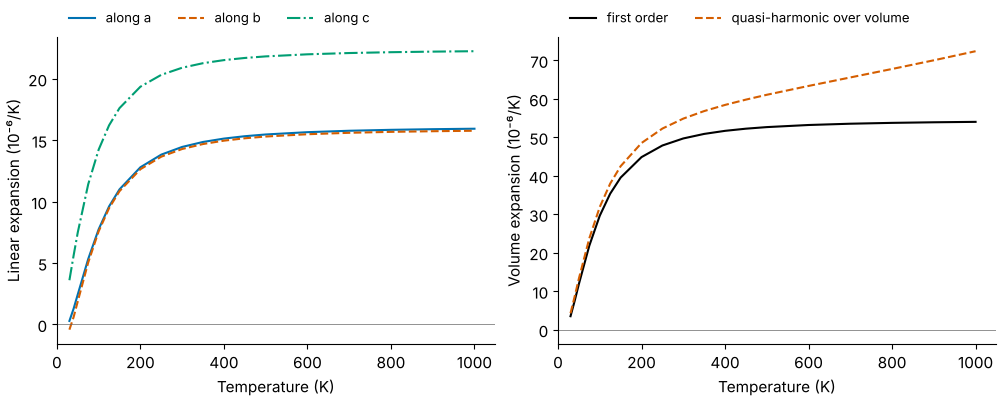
The coefficients of thermal expansion of S4, along the conventional cell's axes to first order (left) and of its volume (right). The quasi-harmonic curve ends where its least free energy leaves the volumes in the fit, or at 1,000 K.

### The quasi-harmonic approximation over volume

At each of these volumes the cell's shape and the atoms were relaxed in the static potential, and the phonons were calculated again. Energies are in meV per atom, the static one being measured from the static minimum.

| Change (%) | Volume (Å³/atom) | Static energy | Static pressure (GPa) | Lowest mode (THz) | Mean (THz) | Phonons' free energy at 0 K | 300 K | 600 K | 900 K | In the fit |
| --- | --- | --- | --- | --- | --- | --- | --- | --- | --- | --- |
| −3.5 | 17.726 | 3.62 | 1.863 | 0.33 | 5.965 | 37.00 | −13.20 | −139.50 | −305.17 | yes |
| −2.0 | 18.002 | 1.15 | 1.020 | 0.32 | 5.849 | 36.28 | −14.67 | −142.23 | −309.20 | yes |
| −1.0 | 18.185 | 0.28 | 0.496 | 0.32 | 5.775 | 35.82 | −15.66 | −144.06 | −311.91 | yes |
| 0.0 | 18.369 | 0.00 | 0.000 | 0.32 | 5.703 | 35.38 | −16.66 | −145.94 | −314.69 | yes |
| 1.0 | 18.553 | 0.27 | −0.470 | 0.32 | 5.631 | 34.93 | −17.68 | −147.85 | −317.51 | yes |
| 2.0 | 18.736 | 1.06 | −0.909 | 0.31 | 5.561 | 34.50 | −18.71 | −149.80 | −320.41 | yes |
| 3.5 | 19.012 | 3.16 | −1.518 | 0.31 | 5.464 | 33.90 | −20.17 | −152.55 | −324.48 | yes |
| 5.0 | 19.287 | 6.25 | −2.068 | 0.30 | 5.369 | 33.31 | −21.64 | −155.35 | −328.64 | yes |
| 7.0 | 19.655 | 11.76 | −2.719 | 0.30 | 5.249 | 32.56 | −23.59 | −159.06 | −334.15 | yes |
| 9.5 | 20.114 | 20.55 | −3.394 | 0.29 | 5.123 | 31.78 | −25.76 | −163.19 | −340.30 | yes |

The static energy is fitted by a third-order Birch–Murnaghan curve, which gives the calculated pressures within 0.03 GPa, and the phonons' free energy by a parabola, which misses it at 300 K by at most 0.089 meV per atom. Their sum F is least at the equilibrium volume. There B = V·∂²F/∂V², α = (∂s/∂V)/B with s the entropy, and Cp = Cv + T·V·B·α².

| T (K) | Volume (Å³/atom) | B (GPa) | α volume (10⁻⁶/K) | The same to first order | Cp (J/(K mol of atoms)) |
| --- | --- | --- | --- | --- | --- |
| 0 | 18.5147 | 47.4 | 0.0 | 0.0 | 0.000 |
| 50 | 18.5183 | 47.2 | 13.3 | 11.9 | 7.075 |
| 75 | 18.5272 | 47.0 | 23.7 | 21.8 | 11.365 |
| 100 | 18.5397 | 46.7 | 31.9 | 29.6 | 14.659 |
| 125 | 18.5565 | 46.4 | 38.0 | 35.3 | 17.103 |
| 150 | 18.5750 | 46.2 | 42.5 | 39.5 | 18.899 |
| 200 | 18.6174 | 45.5 | 48.5 | 44.8 | 21.226 |
| 250 | 18.6645 | 44.9 | 52.3 | 47.9 | 22.589 |
| 300 | 18.7147 | 44.3 | 54.9 | 49.7 | 23.456 |
| 350 | 18.7672 | 43.6 | 56.8 | 50.9 | 24.050 |
| 400 | 18.8215 | 43.0 | 58.4 | 51.7 | 24.488 |
| 450 | 18.8770 | 42.3 | 59.8 | 52.2 | 24.828 |
| 500 | 18.9344 | 41.7 | 61.0 | 52.6 | 25.108 |
| 600 | 19.0520 | 40.4 | 63.3 | 53.2 | 25.561 |
| 700 | 19.1755 | 39.1 | 65.6 | 53.5 | 25.939 |
| 800 | 19.3039 | 37.8 | 67.8 | 53.7 | 26.283 |
| 900 | 19.4370 | 36.5 | 70.0 | 53.9 | 26.615 |
| 1000 | 19.5761 | 35.2 | 72.4 | 54.0 | 26.948 |

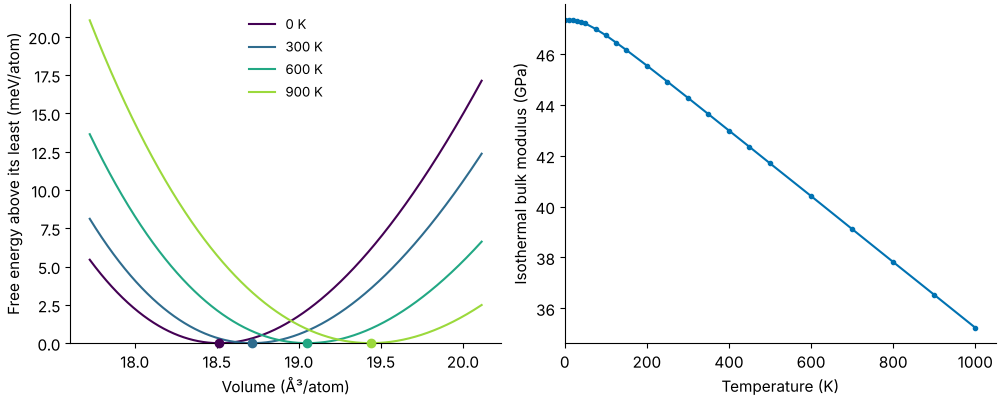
The fitted quasi-harmonic free energy of S4 against volume, each curve measured from its own lowest value, with a dot on each minimum that lies inside the range (left). The bulk modulus is the curvature at the minimum (right).

### Error bars

The first-order calculation was repeated with a supercell of 960 atoms, a mesh of 12×4×4 and strains of ±1.0%. Its lowest mode is 0.35 THz. At 300 K the two runs give the following.

| Run | α along a (10⁻⁶/K) | along b | along c | α volume | γ = αBV/Cv | Static B (GPa) | Cp (J/(K mol of atoms)) | Entropy (J/(K mol of atoms)) |
| --- | --- | --- | --- | --- | --- | --- | --- | --- |
| Main | 14.46 | 14.29 | 20.90 | 49.70 | 1.16 | 48.26 | 23.33 | 32.46 |
| Repeated | 14.79 | 14.90 | 20.84 | 50.58 | 1.18 | 48.22 | 23.34 | 32.47 |

The fit over volume was repeated without an outer volume.

| Fit | B (GPa) | α volume (10⁻⁶/K) |
| --- | --- | --- |
| All volumes | 44.28 | 54.85 |
| Without the smallest | 44.72 | 54.92 |
| Without the largest | 43.71 | 56.00 |

The potential was tested against r²SCAN+rVV10 in a cell of 48 atoms of S4, at rest and with every atom moved at random by about 0.06 Å along each axis, one way and then the opposite way. The part of the forces that changes sign is harmonic, and the part that keeps its sign is anharmonic.

| Part | DFT's rms force (eV/Å) | The potential's over DFT's, by least squares | Rms miss |
| --- | --- | --- | --- |
| Harmonic | 0.4129 | 1.03 | 6% |
| Anharmonic | 0.0923 | 1.01 | 6% |

Scaling each set of constants to match DFT gives a further row. The expansion goes as the cubic constants over the square of the harmonic ones, γ as their plain ratio, B as the harmonic ones, and the entropy as −1.5R times their logarithm.

| Value | Source | Arithmetic | Change |
| --- | --- | --- | --- |
| Volume expansion, first order (10⁻⁶/K) | supercell, mesh and strain | 50.58 − 49.70 | 0.88 |
| Volume expansion, first order (10⁻⁶/K) | the two theories | 54.85 − 49.70 | 5.15 |
| Volume expansion, first order (10⁻⁶/K) | the overall force ratio to DFT | 49.70 × (1.03²/1.01 − 1) | 2.50 |
| Volume expansion, quasi-harmonic over volume (10⁻⁶/K) | the two theories | 49.70 − 54.85 | −5.15 |
| Volume expansion, quasi-harmonic over volume (10⁻⁶/K) | the fit's range | 56.00 − 54.85 | 1.15 |
| Volume expansion, quasi-harmonic over volume (10⁻⁶/K) | the overall force ratio to DFT | 54.85 × (1.03²/1.01 − 1) | 2.76 |
| Grüneisen parameter, αBV/Cv | supercell, mesh and strain | 1.18 − 1.16 | 0.02 |
| Grüneisen parameter, αBV/Cv | the two theories | 5.15 × 0.0233, which is BV/Cv in 10⁶ K | 0.12 |
| Grüneisen parameter, αBV/Cv | the overall force ratio to DFT | 1.16 × (1.03/1.01 − 1) | 0.02 |
| Cp (J/(K mol of atoms)) | supercell, mesh and strain | 23.34 − 23.33 | 0.01 |
| Cp (J/(K mol of atoms)) | the expansion's bar | 2 × 5.79/49.70 × 0.41, which is Cp − Cv | 0.10 |
| Vibrational entropy (J/(K mol of atoms)) | supercell, mesh and strain | 32.47 − 32.46 | 0.01 |
| Vibrational entropy (J/(K mol of atoms)) | the overall force ratio to DFT | 1.5R × ln 1.03 | 0.37 |
| Static bulk modulus (GPa) | supercell, mesh and strain | 48.22 − 48.26 | −0.04 |
| Static bulk modulus (GPa) | the overall force ratio to DFT | 48.26 × (1/1.03 − 1) | −1.41 |
| Bulk modulus, quasi-harmonic over volume (GPa) | the fit's range | 43.71 − 44.28 | −0.57 |
| Bulk modulus, quasi-harmonic over volume (GPa) | the overall force ratio to DFT | 44.28 × (1/1.03 − 1) | −1.29 |

A value's bar is the root of the sum of the squares of its changes, and at least one in the last place that is printed.

## The polymorph's values

| At 300 K | Value | Error bar | The bar covers |
| --- | --- | --- | --- |
| Volume expansion, first order (10⁻⁶/K) | 49.7 | ±5.8 | supercell, mesh and strain; the two theories; the overall force ratio to DFT |
| Volume expansion, quasi-harmonic over volume (10⁻⁶/K) | 54.9 | ±6.0 | the two theories; the fit's range; the overall force ratio to DFT |
| Grüneisen parameter, αBV/Cv | 1.16 | ±0.12 | supercell, mesh and strain; the two theories; the overall force ratio to DFT |
| Cp (J/(K mol of atoms)) | 23.33 | ±0.10 | supercell, mesh and strain; the expansion's bar |
| Vibrational entropy (J/(K mol of atoms)) | 32.46 | ±0.37 | supercell, mesh and strain; the overall force ratio to DFT |
| Static bulk modulus (GPa) | 48.3 | ±1.4 | supercell, mesh and strain; the overall force ratio to DFT |
| Bulk modulus, quasi-harmonic over volume (GPa) | 44.3 | ±1.4 | the fit's range; the overall force ratio to DFT |
| Cp (J/(g K)) | 0.468 | ±0.002 | supercell, mesh and strain; the expansion's bar |
| Debye temperature of the hot limit, from the mean square frequency (K) | 402 | not calculated | nothing |

The linear expansion of S4 at 300 K, to first order and in 10⁻⁶/K, is:

| Run | Along a | Along b | Along c | Least principal value | Middle | Greatest |
| --- | --- | --- | --- | --- | --- | --- |
| Main | 14.5 | 14.3 | 20.9 | 11.2 | 17.3 | 21.2 |
| Repeated with other settings | 14.8 | 14.9 | 20.8 | 11.8 | 17.7 | 21.0 |

As a test, six supercells were drawn from the harmonic phonons' own distribution of displacements, with zero-point motion. This is the rms force that the harmonic constants miss in them, as a share of the whole, at the first of 100, 300 and 600 K where it passes 40%. The test's supercell is smaller than the phonons', and has harmonic constants of its own. A large share need not shift an element's mean frequency much.

| T (K) | All atoms of S4 | Li | Na | P | Cu | In |
| --- | --- | --- | --- | --- | --- | --- |
| 600 | 42% | 54% | 39% | 41% | 43% | 36% |

No bar covers anharmonicity beyond the quasi-harmonic level or the functional's error. The test against DFT enters only as overall ratios of the forces in a fixed cell, and strains nothing, so the potential's error can be far over these bars, most of all in the bulk modulus. In S4 42% of the rms force at 600 K isn't harmonic, so its values at that temperature and above are rough. No separate long-range electric term is added to the phonons, so the splitting of longitudinal from transverse optical modes is missing at Γ and rough near it. Values above room temperature assume that the phase survives. The electrons' heat capacity is left out.
